# The search for the structures of Fe5Ni4O2F14

The nominal charges in Fe5Ni4O2F14 are Fe +2, Ni +2, O -2 and F -1. A search relaxed 31592 starts, in cells of up to 50 atoms, and found 3826 distinct states, numbered from the lowest. These energies come from a learned interatomic potential, not from DFT, and are for static structures at zero pressure. They are in meV per atom above the lowest state. A structure is given by its space group, its conventional cell in Å and degrees, and one atom of each site, with its Wyckoff position and fractional coordinates. Wave vectors and meshes refer to the primitive cell that was calculated, which isn't always the one printed. An atom's neighbours are those within 1.2 times the distance of its nearest, with each distance scaled by the two atoms' covalent radii, and any within the sum of those radii.

## The course of the search

Of the states, 369 lie within 5 meV/atom of the lowest, 525 within 10, 1298 within 25, 2272 within 50 and 2792 within 100. After the first search, 3 more lineages each began from starts of their own, and then all were merged. Before the merger the first search ended at +18.8 meV/atom, and the others at +0.8, +8.7 and +17.0. No start reached the lowest state directly: it came from changing or reordering another, so a lower state may well exist. Within 50 meV/atom of it, starts reached 2262 states, 1665 of them only once and 163 twice. By the Chao1 estimate about 8447 more in that range were missed.

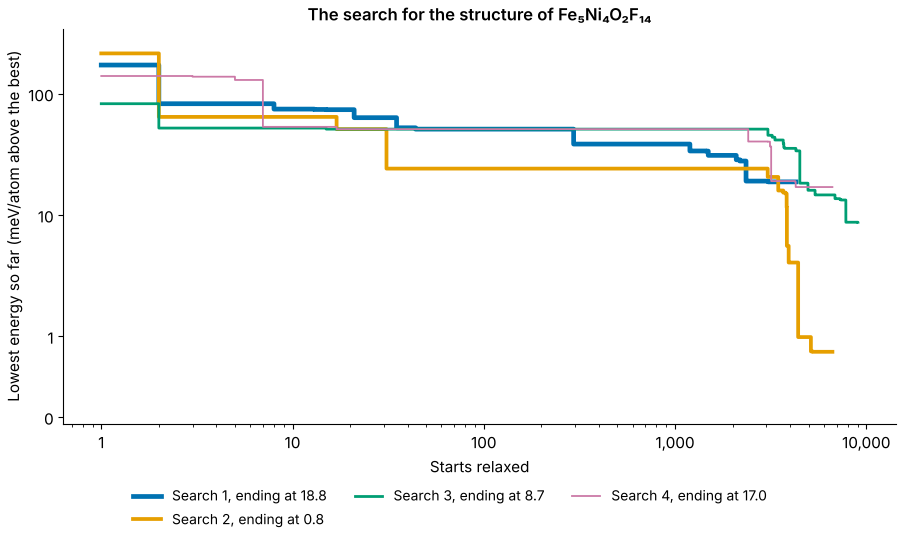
The lowest energy against the number of starts in 4 independent searches, which ended at 18.8, 0.8, 8.7 and 17.0 meV/atom above the lowest state. They were then merged, and 4,950 more starts, not shown, lowered it by 0.8 meV/atom. The energy axis is linear up to 1 meV/atom and logarithmic above.

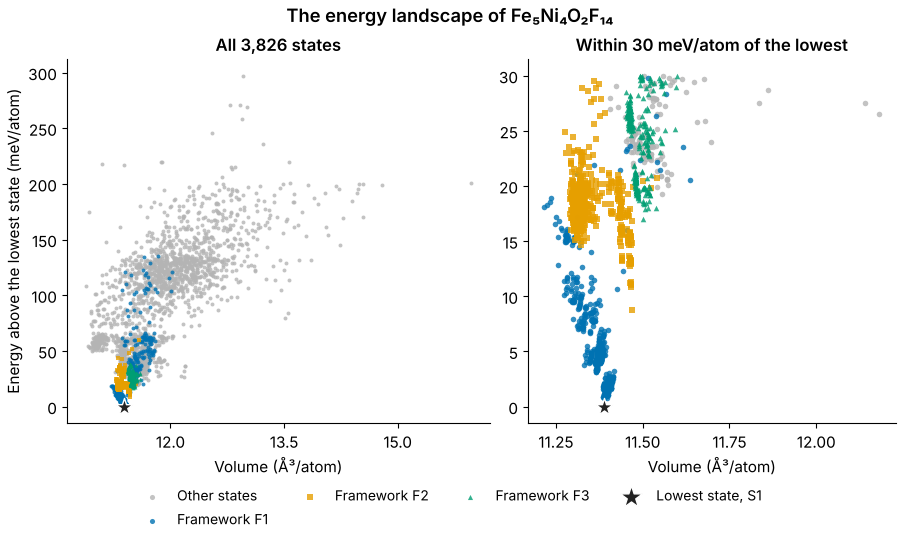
The energy and volume of the 3,826 states that the search relaxed fully, of which 1,481 lie within 30 meV/atom of the lowest. The lowest, S1, has space group C2/m and 11.39 Å³/atom. Only the lower starts were followed to the end, so high states are under-counted. A framework's colour marks any state that loosely matches its geometry, in a cell of any size.

## The low-lying structures

S1, with 25 atoms in the cell that was calculated:
C2/m; a 37.243, b 3.083, c 4.962, α 90.0, β 92.2, γ 90.0
Fe 4i 0.063 0.500 0.018
Fe 4i 0.374 0.500 0.464
Fe 2c 0.000 0.000 0.500
Ni 4i 0.254 0.000 0.237
Ni 4i 0.186 0.500 0.055
O 4i 0.218 0.000 0.929
F 4i 0.347 0.000 0.267
F 4i 0.411 0.500 0.171
F 4i 0.278 0.000 0.609
F 4i 0.159 0.000 0.227
F 4i 0.036 0.000 0.207
F 4i 0.473 0.000 0.295
F 4i 0.402 0.000 0.666
Fe has 6 F at 2.00–2.09 Å; Ni has 6 O/F at 1.98–2.12 Å.
Volume 11.39 Å³/atom. Energy 0.0 meV/atom.
By those neighbours, the Fe polyhedra share corners and edges with one another and form sheets; the Ni polyhedra share corners and edges with one another and form sheets. All the bonds between cations and anions together form a three-dimensional network.

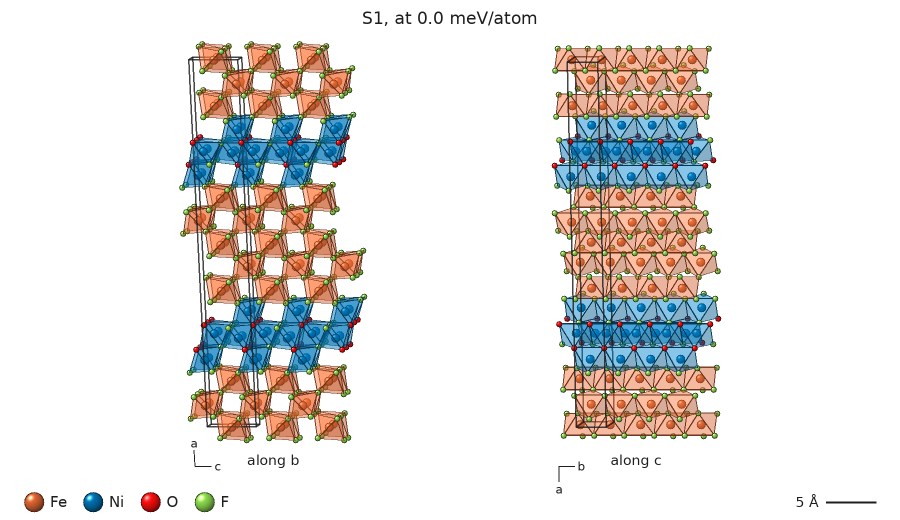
S1, at 0.0 meV/atom, seen along b (left) and along c (right), with its conventional cell outlined. Polyhedra are drawn round Fe and Ni.

S2, with 50 atoms in the cell that was calculated:
P1; a 5.827, b 5.843, c 18.717, α 94.5, β 91.1, γ 116.0
Fe 0.742 0.091 0.409
Fe 0.687 0.002 0.158
Fe 0.644 0.928 0.911
Fe 0.270 0.132 0.532
Fe 0.214 0.048 0.283
Fe 0.242 0.591 0.409
Fe 0.188 0.503 0.158
Fe 0.660 0.461 0.035
Fe 0.143 0.428 0.911
Fe 0.716 0.546 0.283
Ni 0.492 0.052 0.785
Ni 0.796 0.172 0.649
Ni 0.159 0.962 0.035
Ni 0.475 0.560 0.771
Ni 0.993 0.552 0.785
Ni 0.296 0.672 0.649
Ni 0.975 0.060 0.771
Ni 0.770 0.632 0.531
O 0.127 0.377 0.715
O 0.339 0.737 0.841
O 0.627 0.878 0.715
O 0.839 0.238 0.842
F 0.477 0.097 0.981
F 0.330 0.831 0.104
F 0.820 0.750 0.832
F 0.445 0.994 0.597
F 0.380 0.922 0.355
F 0.551 0.178 0.230
F 0.485 0.592 0.966
F 0.450 0.498 0.584
F 0.102 0.260 0.461
F 0.550 0.671 0.210
F 0.836 0.831 0.088
F 0.648 0.361 0.722
F 0.610 0.281 0.478
F 0.378 0.416 0.336
F 0.996 0.615 0.982
F 0.828 0.332 0.105
F 0.320 0.249 0.833
F 0.946 0.493 0.597
F 0.883 0.418 0.354
F 0.054 0.681 0.230
F 0.983 0.093 0.967
F 0.933 0.981 0.584
F 0.600 0.763 0.462
F 0.047 0.175 0.212
F 0.318 0.313 0.088
F 0.147 0.861 0.722
F 0.092 0.762 0.478
F 0.875 0.913 0.336
Fe has 6 O/F at 2.00–2.25 Å; Ni has 6 O/F at 1.98–2.12 Å.
Volume 11.40 Å³/atom. Energy +0.8 meV/atom.
By those neighbours, the Fe polyhedra share corners and edges with one another and form sheets; the Ni polyhedra share corners and edges with one another and form isolated groups and sheets. All the bonds between cations and anions together form a three-dimensional network.

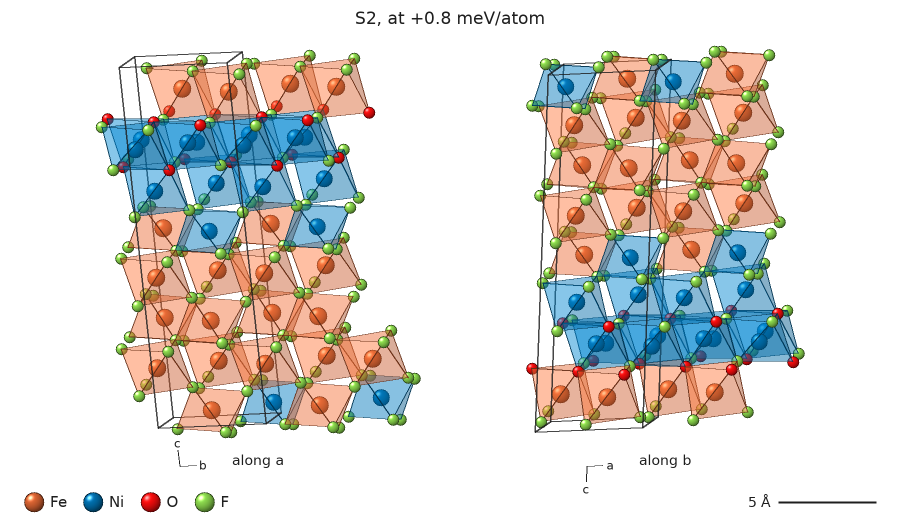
S2, at +0.8 meV/atom, seen along a (left) and along b (right), with its conventional cell outlined. Polyhedra are drawn round Fe and Ni.

S3, with 50 atoms in the cell that was calculated:
P1; a 5.839, b 5.842, c 18.681, α 94.4, β 90.8, γ 116.1
Fe 0.744 0.092 0.407
Fe 0.696 0.009 0.155
Fe 0.654 0.935 0.913
Fe 0.269 0.134 0.532
Fe 0.220 0.051 0.281
Fe 0.245 0.593 0.407
Fe 0.197 0.509 0.156
Fe 0.673 0.471 0.032
Fe 0.769 0.634 0.532
Fe 0.721 0.550 0.281
Ni 0.485 0.052 0.789
Ni 0.791 0.174 0.652
Ni 0.172 0.971 0.032
Ni 0.468 0.560 0.773
Ni 0.986 0.551 0.788
Ni 0.291 0.675 0.652
Ni 0.154 0.435 0.911
Ni 0.968 0.061 0.773
O 0.122 0.378 0.717
O 0.330 0.731 0.845
O 0.620 0.879 0.718
O 0.834 0.238 0.844
F 0.491 0.108 0.981
F 0.339 0.838 0.102
F 0.813 0.748 0.835
F 0.441 0.996 0.600
F 0.386 0.923 0.352
F 0.559 0.184 0.227
F 0.495 0.601 0.966
F 0.435 0.496 0.586
F 0.103 0.261 0.460
F 0.558 0.678 0.209
F 0.848 0.841 0.085
F 0.640 0.360 0.725
F 0.606 0.268 0.477
F 0.382 0.418 0.334
F 0.011 0.622 0.978
F 0.839 0.341 0.102
F 0.311 0.250 0.837
F 0.941 0.497 0.600
F 0.886 0.423 0.352
F 0.060 0.685 0.228
F 0.006 0.115 0.965
F 0.935 0.996 0.586
F 0.603 0.761 0.460
F 0.053 0.179 0.210
F 0.331 0.320 0.087
F 0.143 0.863 0.726
F 0.105 0.768 0.477
F 0.881 0.917 0.335
Fe has 6 O/F at 2.00–2.20 Å; Ni has 6 O/F at 1.98–2.15 Å.
Volume 11.39 Å³/atom. Energy +0.8 meV/atom.
By those neighbours, the Fe polyhedra share corners and edges with one another and form sheets; the Ni polyhedra share corners and edges with one another and form sheets. All the bonds between cations and anions together form a three-dimensional network.

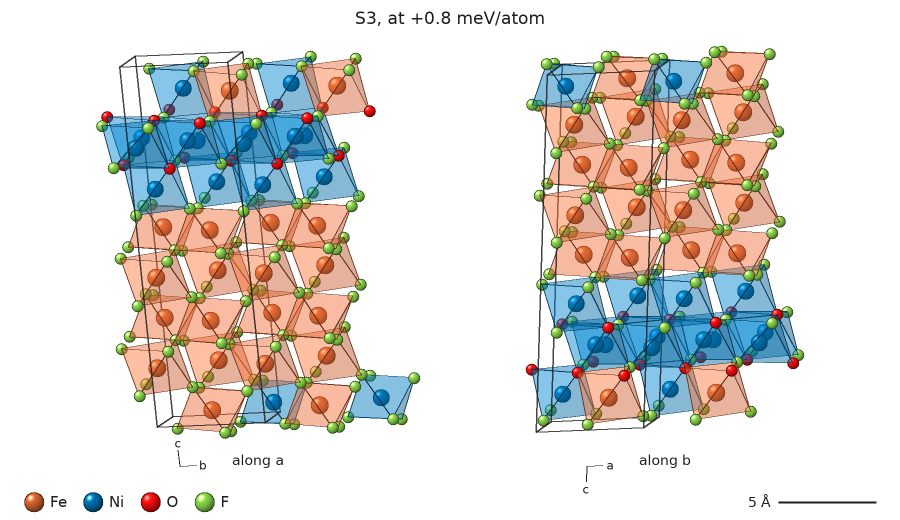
S3, at +0.8 meV/atom, seen along a (left) and along b (right), with its conventional cell outlined. Polyhedra are drawn round Fe and Ni.

S4, with 50 atoms in the cell that was calculated:
P1; a 5.838, b 5.838, c 18.677, α 90.7, β 94.3, γ 116.1
Fe 0.909 0.255 0.595
Fe 0.990 0.300 0.846
Fe 0.870 0.732 0.470
Fe 0.950 0.778 0.721
Fe 0.328 0.710 0.347
Fe 0.410 0.754 0.595
Fe 0.490 0.799 0.846
Fe 0.527 0.323 0.969
Fe 0.368 0.231 0.469
Fe 0.450 0.277 0.721
Ni 0.948 0.520 0.208
Ni 0.827 0.211 0.346
Ni 0.027 0.823 0.969
Ni 0.064 0.345 0.087
Ni 0.439 0.537 0.224
Ni 0.448 0.021 0.208
Ni 0.564 0.844 0.087
Ni 0.938 0.038 0.223
O 0.624 0.886 0.279
O 0.268 0.673 0.153
O 0.118 0.380 0.279
O 0.766 0.175 0.152
F 0.892 0.501 0.022
F 0.160 0.656 0.899
F 0.251 0.196 0.161
F 0.997 0.554 0.401
F 0.079 0.614 0.649
F 0.817 0.438 0.774
F 0.387 0.496 0.035
F 0.509 0.565 0.417
F 0.742 0.897 0.542
F 0.323 0.440 0.793
F 0.159 0.146 0.916
F 0.637 0.363 0.272
F 0.733 0.394 0.525
F 0.584 0.615 0.667
F 0.375 0.984 0.022
F 0.658 0.158 0.899
F 0.749 0.694 0.161
F 0.511 0.068 0.401
F 0.577 0.112 0.649
F 0.315 0.937 0.774
F 0.886 0.996 0.035
F 0.006 0.065 0.414
F 0.240 0.395 0.541
F 0.819 0.943 0.791
F 0.677 0.664 0.916
F 0.135 0.864 0.270
F 0.235 0.891 0.523
F 0.084 0.117 0.667
Fe has 6 O/F at 2.00–2.20 Å; Ni has 6 O/F at 1.98–2.15 Å.
Volume 11.39 Å³/atom. Energy +0.8 meV/atom.
By those neighbours, the Fe polyhedra share corners and edges with one another and form sheets; the Ni polyhedra share corners and edges with one another and form sheets. All the bonds between cations and anions together form a three-dimensional network.

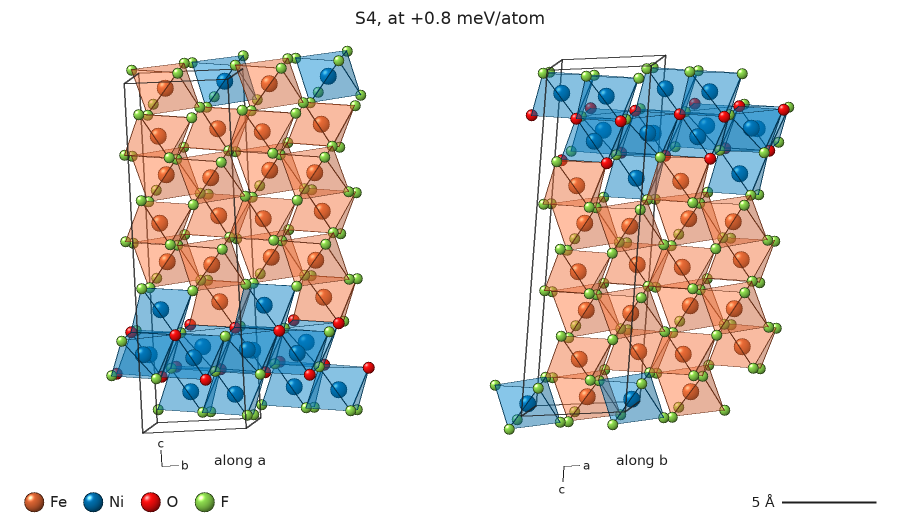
S4, at +0.8 meV/atom, seen along a (left) and along b (right), with its conventional cell outlined. Polyhedra are drawn round Fe and Ni.

S5, with 50 atoms in the cell that was calculated:
P1; a 5.837, b 5.839, c 18.677, α 90.7, β 94.3, γ 116.1
Fe 0.831 0.211 0.347
Fe 0.912 0.255 0.595
Fe 0.991 0.300 0.846
Fe 0.871 0.732 0.469
Fe 0.951 0.778 0.720
Fe 0.411 0.756 0.595
Fe 0.491 0.800 0.846
Fe 0.528 0.323 0.969
Fe 0.372 0.234 0.469
Fe 0.452 0.277 0.720
Ni 0.949 0.521 0.208
Ni 0.028 0.823 0.969
Ni 0.064 0.344 0.087
Ni 0.439 0.537 0.223
Ni 0.448 0.019 0.208
Ni 0.329 0.712 0.346
Ni 0.565 0.845 0.087
Ni 0.939 0.037 0.224
O 0.618 0.880 0.279
O 0.267 0.674 0.152
O 0.124 0.386 0.279
O 0.768 0.174 0.152
F 0.893 0.501 0.022
F 0.161 0.656 0.899
F 0.249 0.193 0.160
F 0.013 0.570 0.401
F 0.078 0.613 0.648
F 0.818 0.439 0.774
F 0.388 0.495 0.035
F 0.509 0.567 0.413
F 0.742 0.896 0.541
F 0.324 0.441 0.792
F 0.160 0.147 0.915
F 0.636 0.364 0.270
F 0.738 0.393 0.523
F 0.584 0.617 0.667
F 0.376 0.985 0.022
F 0.659 0.158 0.898
F 0.752 0.696 0.160
F 0.500 0.057 0.400
F 0.581 0.115 0.648
F 0.317 0.937 0.773
F 0.887 0.996 0.034
F 0.011 0.066 0.417
F 0.244 0.399 0.541
F 0.820 0.944 0.791
F 0.678 0.665 0.915
F 0.138 0.863 0.271
F 0.236 0.896 0.525
F 0.086 0.117 0.666
Fe has 6 O/F at 2.00–2.20 Å; Ni has 6 O/F at 1.98–2.15 Å.
Volume 11.39 Å³/atom. Energy +0.9 meV/atom.
By those neighbours, the Fe polyhedra share corners and edges with one another and form sheets; the Ni polyhedra share corners and edges with one another and form sheets. All the bonds between cations and anions together form a three-dimensional network.

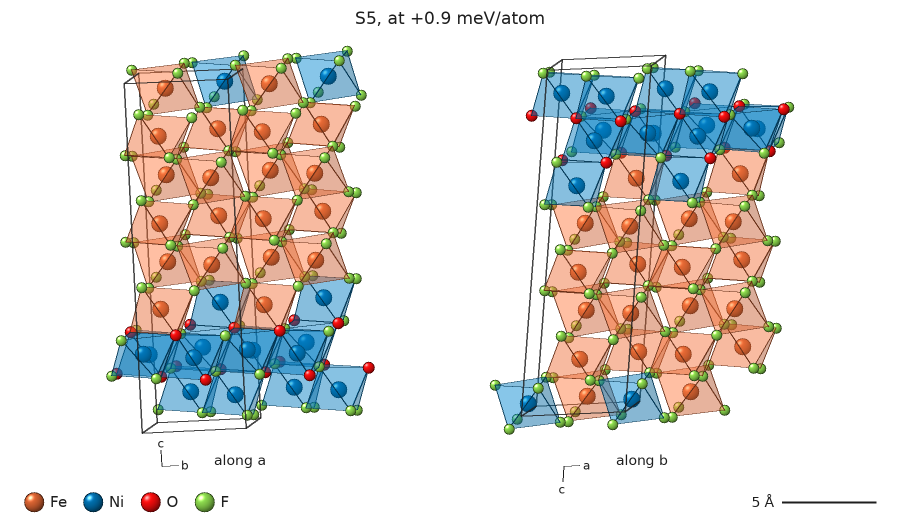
S5, at +0.9 meV/atom, seen along a (left) and along b (right), with its conventional cell outlined. Polyhedra are drawn round Fe and Ni.

S6, with 50 atoms in the cell that was calculated:
P1; a 3.082, b 4.959, c 37.305, α 87.9, β 89.7, γ 89.9
Fe 0.489 0.969 0.184
Fe 0.476 0.006 0.058
Fe 0.019 0.023 0.437
Fe 0.522 0.539 0.375
Fe 0.973 0.489 0.121
Fe 0.516 0.506 0.500
Fe 0.012 0.989 0.563
Fe 0.485 0.032 0.937
Fe 0.990 0.549 0.874
Fe 0.508 0.473 0.626
Ni 0.027 0.768 0.254
Ni 0.024 0.058 0.315
Ni 0.529 0.243 0.247
Ni 0.499 0.775 0.754
Ni 0.003 0.955 0.686
Ni 0.494 0.067 0.814
Ni 0.999 0.248 0.746
Ni 0.980 0.519 0.998
O 0.031 0.081 0.219
O 0.526 0.933 0.282
O 0.501 0.081 0.718
O 0.997 0.941 0.782
F 0.023 0.735 0.348
F 0.521 0.833 0.411
F 0.026 0.396 0.278
F 0.964 0.792 0.156
F 0.978 0.818 0.032
F 0.017 0.711 0.473
F 0.523 0.229 0.341
F 0.472 0.297 0.148
F 0.975 0.196 0.085
F 0.517 0.212 0.464
F 0.021 0.337 0.402
F 0.529 0.612 0.223
F 0.473 0.694 0.094
F 0.479 0.332 0.023
F 0.491 0.745 0.847
F 0.987 0.841 0.910
F 0.497 0.402 0.777
F 0.505 0.782 0.659
F 0.514 0.799 0.536
F 0.482 0.706 0.972
F 0.992 0.240 0.840
F 0.006 0.276 0.653
F 0.510 0.179 0.590
F 0.983 0.218 0.964
F 0.488 0.346 0.902
F 0.001 0.620 0.722
F 0.009 0.674 0.598
F 0.014 0.300 0.527
Fe has 6 O/F at 2.00–2.26 Å; Ni has 6 O/F at 1.98–2.12 Å.
Volume 11.39 Å³/atom. Energy +0.9 meV/atom.
By those neighbours, the Fe polyhedra share corners and edges with one another and form sheets; the Ni polyhedra share corners and edges with one another and form chains and sheets. All the bonds between cations and anions together form a three-dimensional network.

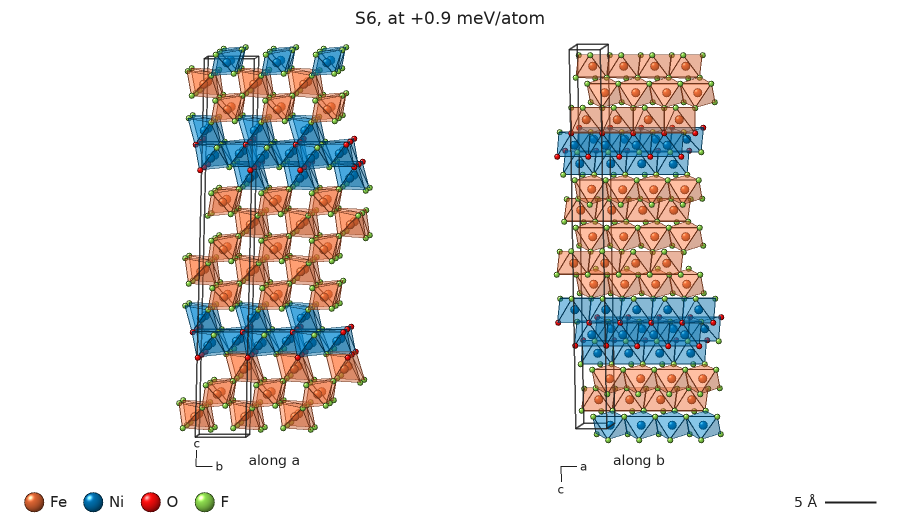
S6, at +0.9 meV/atom, seen along a (left) and along b (right), with its conventional cell outlined. Polyhedra are drawn round Fe and Ni.

S7, with 50 atoms in the cell that was calculated:
P1; a 5.827, b 5.841, c 18.724, α 94.4, β 91.3, γ 116.0
Fe 0.742 0.090 0.405
Fe 0.688 0.002 0.157
Fe 0.646 0.929 0.913
Fe 0.270 0.132 0.531
Fe 0.214 0.047 0.280
Fe 0.243 0.589 0.406
Fe 0.662 0.461 0.037
Fe 0.144 0.430 0.913
Fe 0.770 0.632 0.531
Fe 0.715 0.546 0.280
Ni 0.493 0.054 0.787
Ni 0.796 0.174 0.651
Ni 0.161 0.962 0.037
Ni 0.476 0.562 0.772
Ni 0.994 0.554 0.787
Ni 0.296 0.674 0.651
Ni 0.188 0.503 0.157
Ni 0.976 0.062 0.772
O 0.128 0.380 0.717
O 0.341 0.739 0.843
O 0.628 0.880 0.717
O 0.840 0.239 0.843
F 0.481 0.096 0.984
F 0.326 0.818 0.105
F 0.822 0.751 0.834
F 0.445 0.996 0.599
F 0.380 0.919 0.352
F 0.551 0.179 0.227
F 0.487 0.592 0.968
F 0.438 0.495 0.585
F 0.102 0.259 0.459
F 0.536 0.666 0.209
F 0.838 0.831 0.089
F 0.648 0.363 0.724
F 0.606 0.267 0.476
F 0.379 0.413 0.334
F 0.996 0.617 0.983
F 0.843 0.337 0.105
F 0.322 0.251 0.834
F 0.945 0.495 0.599
F 0.882 0.420 0.352
F 0.051 0.682 0.227
F 0.986 0.095 0.968
F 0.938 0.995 0.585
F 0.604 0.760 0.459
F 0.051 0.188 0.210
F 0.323 0.313 0.089
F 0.148 0.863 0.724
F 0.106 0.766 0.476
F 0.874 0.914 0.333
Fe has 6 O/F at 2.00–2.26 Å; Ni has 6 O/F at 1.98–2.12 Å.
Volume 11.40 Å³/atom. Energy +1.0 meV/atom.
By those neighbours, the Fe polyhedra share corners and edges with one another and form sheets; the Ni polyhedra share corners and edges with one another and form chains and sheets. All the bonds between cations and anions together form a three-dimensional network.

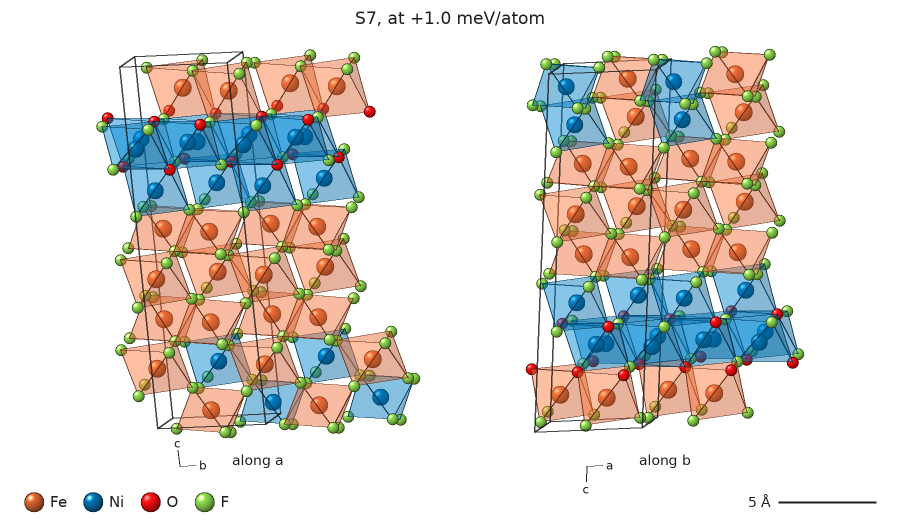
S7, at +1.0 meV/atom, seen along a (left) and along b (right), with its conventional cell outlined. Polyhedra are drawn round Fe and Ni.

S8, with 50 atoms in the cell that was calculated:
P1; a 4.947, b 6.183, c 18.690, α 94.2, β 91.8, γ 90.2
Fe 0.506 0.784 0.125
Fe 0.474 0.731 0.877
Fe 0.958 0.953 0.751
Fe 0.439 0.666 0.625
Fe 0.989 0.506 0.002
Fe 0.472 0.230 0.877
Fe 0.958 0.453 0.751
Fe 0.440 0.166 0.625
Fe 0.020 0.064 0.246
Fe 0.988 0.010 0.002
Ni 0.716 0.618 0.499
Ni 0.533 0.836 0.363
Ni 0.241 0.865 0.485
Ni 0.020 0.560 0.245
Ni 0.715 0.118 0.499
Ni 0.534 0.340 0.363
Ni 0.506 0.287 0.125
Ni 0.241 0.365 0.485
O 0.407 0.603 0.429
O 0.553 0.880 0.556
O 0.406 0.102 0.429
O 0.553 0.380 0.556
F 0.767 0.690 0.697
F 0.664 0.969 0.823
F 0.084 0.629 0.547
F 0.709 0.578 0.312
F 0.684 0.515 0.071
F 0.782 0.746 0.949
F 0.262 0.942 0.681
F 0.208 0.816 0.297
F 0.323 0.538 0.176
F 0.281 0.991 0.930
F 0.162 0.715 0.805
F 0.870 0.855 0.437
F 0.834 0.792 0.192
F 0.189 0.771 0.055
F 0.767 0.190 0.697
F 0.664 0.469 0.823
F 0.084 0.129 0.547
F 0.702 0.076 0.311
F 0.689 0.033 0.073
F 0.786 0.245 0.947
F 0.262 0.442 0.681
F 0.204 0.332 0.299
F 0.329 0.055 0.177
F 0.281 0.492 0.930
F 0.162 0.215 0.805
F 0.870 0.354 0.437
F 0.827 0.309 0.193
F 0.194 0.269 0.054
Fe has 6 O/F at 2.00–2.25 Å; Ni has 6 O/F at 1.98–2.12 Å.
Volume 11.40 Å³/atom. Energy +1.0 meV/atom.
By those neighbours, the Fe polyhedra share corners and edges with one another and form sheets; the Ni polyhedra share corners and edges with one another and form sheets. All the bonds between cations and anions together form a three-dimensional network.

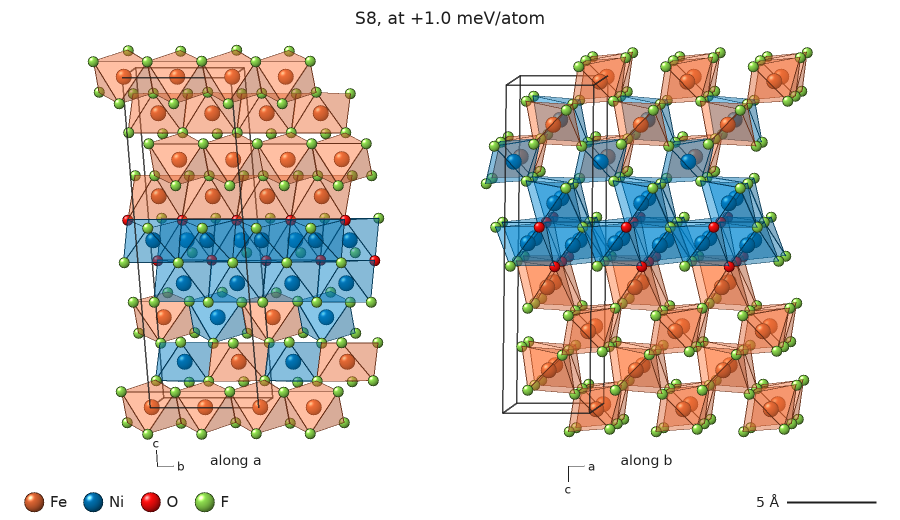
S8, at +1.0 meV/atom, seen along a (left) and along b (right), with its conventional cell outlined. Polyhedra are drawn round Fe and Ni.

S9, with 50 atoms in the cell that was calculated:
P1; a 5.827, b 5.843, c 18.688, α 90.5, β 93.9, γ 116.0
Fe 0.822 0.208 0.343
Fe 0.900 0.255 0.589
Fe 0.967 0.296 0.835
Fe 0.002 0.816 0.961
Fe 0.934 0.775 0.712
Fe 0.321 0.708 0.343
Fe 0.400 0.756 0.589
Fe 0.467 0.796 0.835
Fe 0.503 0.315 0.961
Fe 0.366 0.236 0.466
Ni 0.920 0.505 0.202
Ni 0.038 0.333 0.081
Ni 0.410 0.521 0.217
Ni 0.867 0.735 0.466
Ni 0.420 0.005 0.202
Ni 0.538 0.833 0.081
Ni 0.909 0.021 0.217
Ni 0.433 0.276 0.712
O 0.591 0.864 0.273
O 0.240 0.660 0.146
O 0.091 0.363 0.273
O 0.740 0.160 0.146
F 0.863 0.481 0.015
F 0.132 0.654 0.888
F 0.223 0.181 0.154
F 0.009 0.570 0.398
F 0.068 0.611 0.643
F 0.783 0.430 0.764
F 0.363 0.486 0.028
F 0.523 0.574 0.413
F 0.734 0.899 0.537
F 0.299 0.441 0.782
F 0.140 0.155 0.906
F 0.606 0.347 0.264
F 0.734 0.409 0.519
F 0.566 0.603 0.660
F 0.362 0.980 0.015
F 0.635 0.151 0.889
F 0.723 0.681 0.154
F 0.507 0.071 0.398
F 0.566 0.112 0.642
F 0.302 0.950 0.764
F 0.863 0.986 0.028
F 0.232 0.401 0.535
F 0.003 0.055 0.413
F 0.801 0.940 0.782
F 0.639 0.654 0.906
F 0.105 0.847 0.264
F 0.218 0.892 0.519
F 0.083 0.120 0.660
Fe has 6 O/F at 1.99–2.26 Å; Ni has 6 O/F at 1.98–2.12 Å.
Volume 11.40 Å³/atom. Energy +1.0 meV/atom.
By those neighbours, the Fe polyhedra share corners and edges with one another and form sheets; the Ni polyhedra share corners and edges with one another and form isolated groups and sheets. All the bonds between cations and anions together form a three-dimensional network.

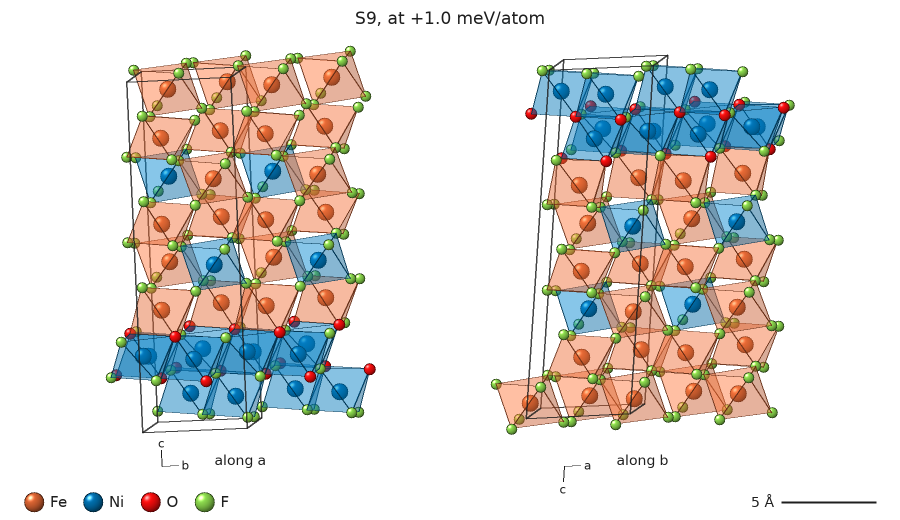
S9, at +1.0 meV/atom, seen along a (left) and along b (right), with its conventional cell outlined. Polyhedra are drawn round Fe and Ni.

S10, with 50 atoms in the cell that was calculated:
P1; a 4.955, b 6.179, c 18.674, α 85.3, β 88.0, γ 90.0
Fe 0.516 0.279 0.878
Fe 0.031 0.058 0.752
Fe 0.548 0.341 0.630
Fe 0.962 0.434 0.250
Fe 0.999 0.495 0.004
Fe 0.480 0.716 0.127
Fe 0.515 0.779 0.878
Fe 0.031 0.563 0.752
Fe 0.962 0.938 0.250
Fe 0.999 0.999 0.004
Ni 0.265 0.372 0.507
Ni 0.445 0.156 0.370
Ni 0.480 0.217 0.127
Ni 0.738 0.125 0.491
Ni 0.264 0.872 0.507
Ni 0.446 0.656 0.370
Ni 0.552 0.842 0.629
Ni 0.738 0.627 0.491
O 0.572 0.390 0.436
O 0.429 0.106 0.562
O 0.572 0.890 0.435
O 0.429 0.611 0.563
F 0.219 0.324 0.699
F 0.325 0.042 0.824
F 0.896 0.360 0.553
F 0.272 0.420 0.318
F 0.301 0.471 0.074
F 0.202 0.261 0.949
F 0.725 0.071 0.683
F 0.768 0.172 0.305
F 0.661 0.445 0.179
F 0.706 0.015 0.932
F 0.826 0.297 0.806
F 0.110 0.138 0.444
F 0.165 0.199 0.196
F 0.793 0.234 0.056
F 0.231 0.825 0.697
F 0.325 0.543 0.824
F 0.891 0.860 0.554
F 0.272 0.919 0.318
F 0.301 0.988 0.074
F 0.205 0.760 0.951
F 0.726 0.585 0.683
F 0.765 0.673 0.303
F 0.661 0.962 0.179
F 0.706 0.516 0.932
F 0.830 0.797 0.808
F 0.110 0.638 0.444
F 0.159 0.700 0.195
F 0.799 0.734 0.057
Fe has 6 O/F at 2.00–2.20 Å; Ni has 6 O/F at 1.98–2.14 Å.
Volume 11.39 Å³/atom. Energy +1.1 meV/atom.
By those neighbours, the Fe polyhedra share corners and edges with one another and form sheets; the Ni polyhedra share corners and edges with one another and form isolated groups and sheets. All the bonds between cations and anions together form a three-dimensional network.

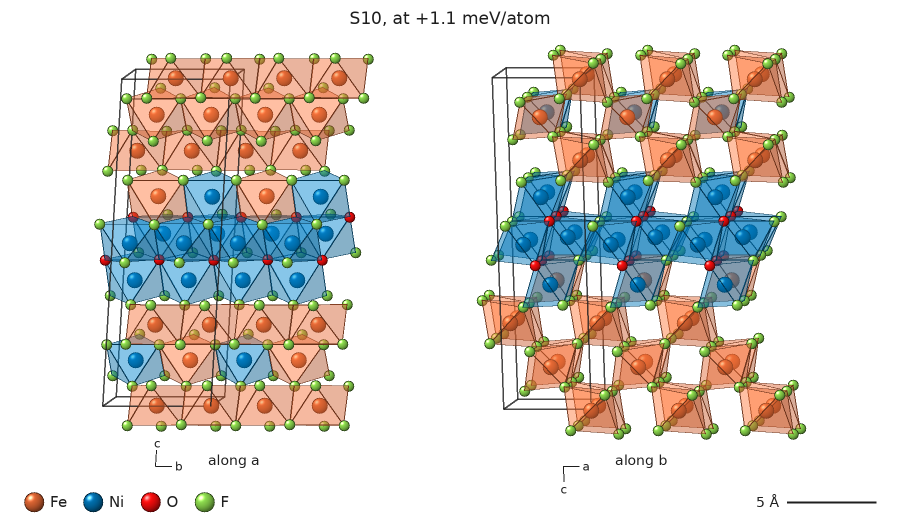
S10, at +1.1 meV/atom, seen along a (left) and along b (right), with its conventional cell outlined. Polyhedra are drawn round Fe and Ni.

S11, with 50 atoms in the cell that was calculated:
P1; a 4.948, b 6.183, c 18.688, α 94.2, β 92.0, γ 90.2
Fe 0.502 0.786 0.124
Fe 0.475 0.734 0.878
Fe 0.959 0.955 0.753
Fe 0.439 0.668 0.627
Fe 0.989 0.509 0.001
Fe 0.502 0.286 0.124
Fe 0.475 0.230 0.878
Fe 0.958 0.455 0.753
Fe 0.439 0.168 0.627
Fe 0.015 0.063 0.247
Ni 0.714 0.619 0.501
Ni 0.530 0.837 0.365
Ni 0.239 0.866 0.486
Ni 0.015 0.563 0.247
Ni 0.713 0.119 0.501
Ni 0.530 0.341 0.365
Ni 0.239 0.366 0.486
Ni 0.988 0.009 0.001
O 0.404 0.604 0.431
O 0.552 0.881 0.557
O 0.403 0.103 0.430
O 0.552 0.381 0.557
F 0.767 0.692 0.698
F 0.663 0.970 0.824
F 0.083 0.630 0.548
F 0.705 0.578 0.313
F 0.684 0.524 0.069
F 0.794 0.756 0.949
F 0.262 0.943 0.682
F 0.202 0.816 0.300
F 0.309 0.547 0.176
F 0.282 0.993 0.931
F 0.164 0.717 0.806
F 0.867 0.856 0.438
F 0.824 0.792 0.194
F 0.184 0.779 0.053
F 0.767 0.192 0.698
F 0.668 0.471 0.826
F 0.082 0.130 0.548
F 0.698 0.078 0.312
F 0.695 0.025 0.072
F 0.794 0.238 0.949
F 0.262 0.443 0.682
F 0.202 0.333 0.300
F 0.318 0.047 0.178
F 0.288 0.494 0.932
F 0.164 0.218 0.806
F 0.867 0.355 0.438
F 0.824 0.310 0.194
F 0.183 0.262 0.053
Fe has 6 O/F at 2.00–2.26 Å; Ni has 6 O/F at 1.98–2.12 Å.
Volume 11.40 Å³/atom. Energy +1.1 meV/atom.
By those neighbours, the Fe polyhedra share corners and edges with one another and form sheets; the Ni polyhedra share corners and edges with one another and form isolated groups and sheets. All the bonds between cations and anions together form a three-dimensional network.

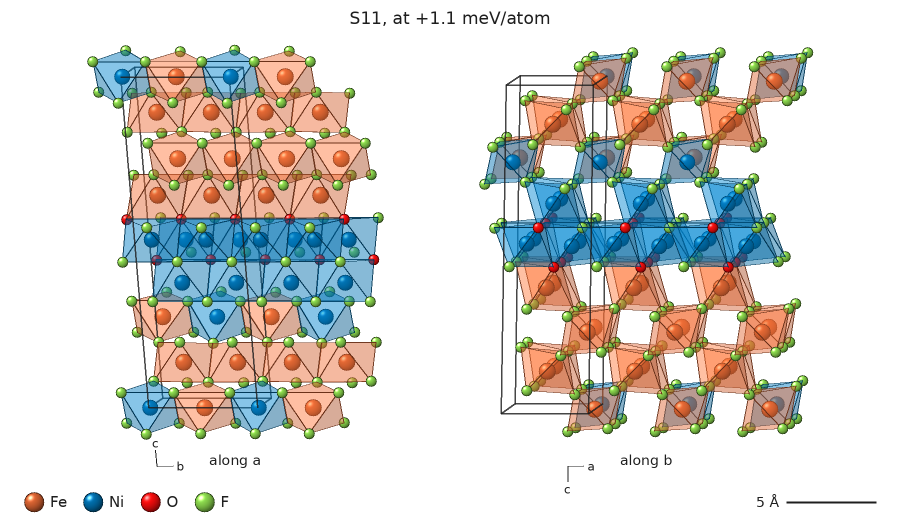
S11, at +1.1 meV/atom, seen along a (left) and along b (right), with its conventional cell outlined. Polyhedra are drawn round Fe and Ni.

S12, with 50 atoms in the cell that was calculated:
P1; a 5.825, b 5.841, c 18.727, α 94.4, β 91.3, γ 116.0
Fe 0.739 0.086 0.408
Fe 0.687 0.000 0.159
Fe 0.160 0.958 0.034
Fe 0.642 0.922 0.908
Fe 0.266 0.127 0.528
Fe 0.214 0.044 0.285
Fe 0.187 0.501 0.159
Fe 0.659 0.458 0.034
Fe 0.142 0.422 0.908
Fe 0.715 0.543 0.285
Ni 0.490 0.046 0.782
Ni 0.792 0.167 0.646
Ni 0.473 0.555 0.767
Ni 0.990 0.546 0.782
Ni 0.293 0.666 0.646
Ni 0.239 0.586 0.408
Ni 0.973 0.054 0.767
Ni 0.766 0.627 0.528
O 0.125 0.371 0.712
O 0.337 0.731 0.838
O 0.624 0.872 0.712
O 0.838 0.231 0.838
F 0.490 0.098 0.979
F 0.327 0.831 0.106
F 0.819 0.743 0.829
F 0.441 0.988 0.594
F 0.374 0.904 0.356
F 0.553 0.174 0.232
F 0.484 0.586 0.964
F 0.447 0.491 0.582
F 0.103 0.269 0.459
F 0.548 0.668 0.212
F 0.822 0.824 0.088
F 0.645 0.356 0.719
F 0.606 0.276 0.475
F 0.379 0.409 0.337
F 0.991 0.597 0.980
F 0.826 0.330 0.106
F 0.319 0.244 0.829
F 0.943 0.488 0.594
F 0.895 0.418 0.354
F 0.051 0.678 0.230
F 0.984 0.086 0.964
F 0.928 0.977 0.580
F 0.585 0.753 0.460
F 0.049 0.170 0.212
F 0.321 0.325 0.088
F 0.145 0.855 0.719
F 0.087 0.760 0.475
F 0.875 0.910 0.337
Fe has 6 O/F at 2.00–2.25 Å; Ni has 6 O/F at 1.98–2.12 Å.
Volume 11.40 Å³/atom. Energy +1.1 meV/atom.
By those neighbours, the Fe polyhedra share corners and edges with one another and form sheets; the Ni polyhedra share corners and edges with one another and form sheets. All the bonds between cations and anions together form a three-dimensional network.

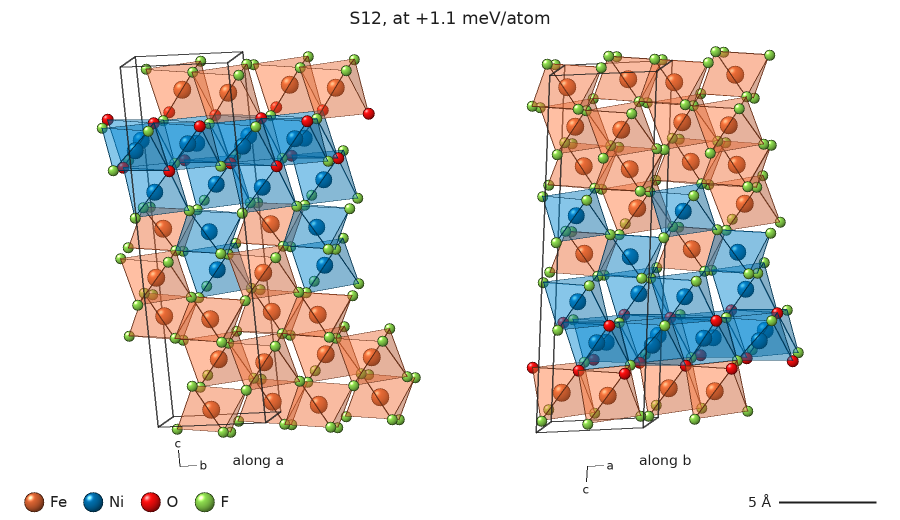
S12, at +1.1 meV/atom, seen along a (left) and along b (right), with its conventional cell outlined. Polyhedra are drawn round Fe and Ni.

S13, with 50 atoms in the cell that was calculated:
P1; a 4.955, b 6.178, c 18.672, α 94.7, β 91.9, γ 90.0
Fe 0.517 0.782 0.125
Fe 0.483 0.720 0.876
Fe 0.967 0.942 0.751
Fe 0.450 0.659 0.628
Fe 0.035 0.561 0.248
Fe 0.999 0.500 0.002
Fe 0.482 0.221 0.876
Fe 0.967 0.437 0.750
Fe 0.035 0.065 0.248
Fe 0.999 0.003 0.002
Ni 0.733 0.626 0.504
Ni 0.552 0.843 0.368
Ni 0.260 0.873 0.489
Ni 0.734 0.126 0.505
Ni 0.553 0.342 0.368
Ni 0.518 0.282 0.125
Ni 0.445 0.158 0.627
Ni 0.260 0.372 0.489
O 0.426 0.609 0.434
O 0.568 0.893 0.561
O 0.426 0.108 0.433
O 0.569 0.387 0.560
F 0.779 0.676 0.697
F 0.673 0.957 0.822
F 0.101 0.638 0.551
F 0.725 0.580 0.316
F 0.697 0.510 0.072
F 0.792 0.739 0.949
F 0.272 0.930 0.682
F 0.232 0.826 0.301
F 0.337 0.536 0.177
F 0.292 0.983 0.930
F 0.172 0.703 0.804
F 0.888 0.861 0.442
F 0.839 0.799 0.193
F 0.199 0.765 0.055
F 0.767 0.176 0.695
F 0.673 0.457 0.822
F 0.106 0.138 0.552
F 0.725 0.079 0.316
F 0.697 0.028 0.072
F 0.796 0.238 0.947
F 0.272 0.416 0.681
F 0.229 0.326 0.303
F 0.337 0.054 0.177
F 0.292 0.485 0.930
F 0.168 0.204 0.806
F 0.888 0.361 0.442
F 0.833 0.299 0.194
F 0.205 0.265 0.054
Fe has 6 O/F at 2.00–2.21 Å; Ni has 6 O/F at 1.98–2.14 Å.
Volume 11.39 Å³/atom. Energy +1.1 meV/atom.
By those neighbours, the Fe polyhedra share corners and edges with one another and form sheets; the Ni polyhedra share corners and edges with one another and form isolated groups and sheets. All the bonds between cations and anions together form a three-dimensional network.

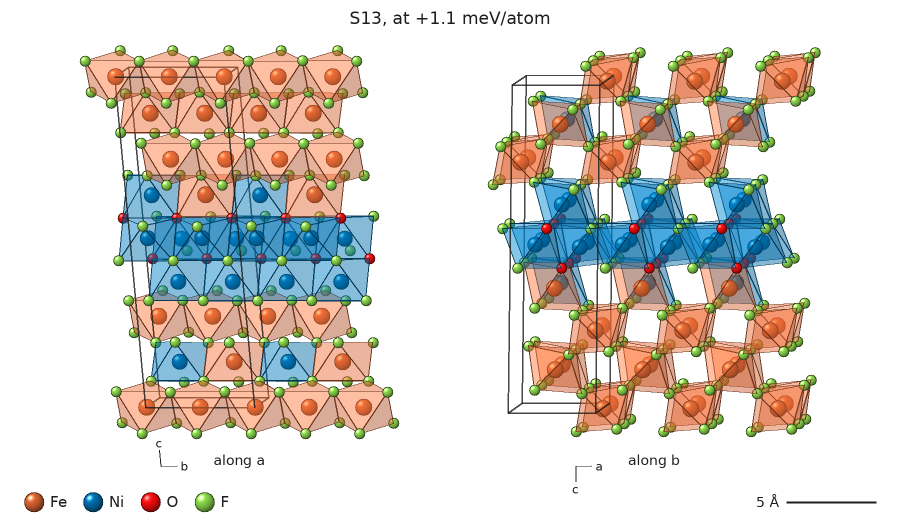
S13, at +1.1 meV/atom, seen along a (left) and along b (right), with its conventional cell outlined. Polyhedra are drawn round Fe and Ni.

S14, with 50 atoms in the cell that was calculated:
P1; a 4.954, b 6.179, c 18.679, α 85.2, β 87.9, γ 90.0
Fe 0.483 0.215 0.125
Fe 0.513 0.277 0.878
Fe 0.029 0.058 0.753
Fe 0.548 0.340 0.631
Fe 0.966 0.435 0.250
Fe 0.998 0.498 0.002
Fe 0.484 0.719 0.125
Fe 0.513 0.781 0.879
Fe 0.031 0.563 0.753
Fe 0.967 0.935 0.250
Ni 0.266 0.370 0.507
Ni 0.448 0.154 0.371
Ni 0.739 0.123 0.492
Ni 0.265 0.870 0.507
Ni 0.448 0.654 0.371
Ni 0.552 0.840 0.629
Ni 0.740 0.624 0.492
Ni 0.998 0.998 0.002
O 0.574 0.388 0.436
O 0.430 0.103 0.563
O 0.574 0.888 0.436
O 0.430 0.608 0.563
F 0.219 0.324 0.700
F 0.325 0.042 0.824
F 0.897 0.358 0.554
F 0.276 0.417 0.318
F 0.300 0.481 0.070
F 0.193 0.253 0.949
F 0.725 0.071 0.684
F 0.771 0.172 0.304
F 0.675 0.454 0.177
F 0.704 0.016 0.931
F 0.824 0.297 0.806
F 0.112 0.136 0.444
F 0.169 0.199 0.196
F 0.803 0.226 0.054
F 0.230 0.824 0.697
F 0.321 0.543 0.826
F 0.892 0.858 0.555
F 0.276 0.917 0.318
F 0.293 0.980 0.072
F 0.193 0.770 0.949
F 0.725 0.585 0.684
F 0.771 0.671 0.304
F 0.672 0.953 0.179
F 0.698 0.515 0.933
F 0.828 0.796 0.808
F 0.112 0.635 0.444
F 0.169 0.698 0.196
F 0.803 0.744 0.054
Fe has 6 O/F at 2.00–2.21 Å; Ni has 6 O/F at 1.98–2.14 Å.
Volume 11.39 Å³/atom. Energy +1.1 meV/atom.
By those neighbours, the Fe polyhedra share corners and edges with one another and form sheets; the Ni polyhedra share corners and edges with one another and form isolated groups and sheets. All the bonds between cations and anions together form a three-dimensional network.

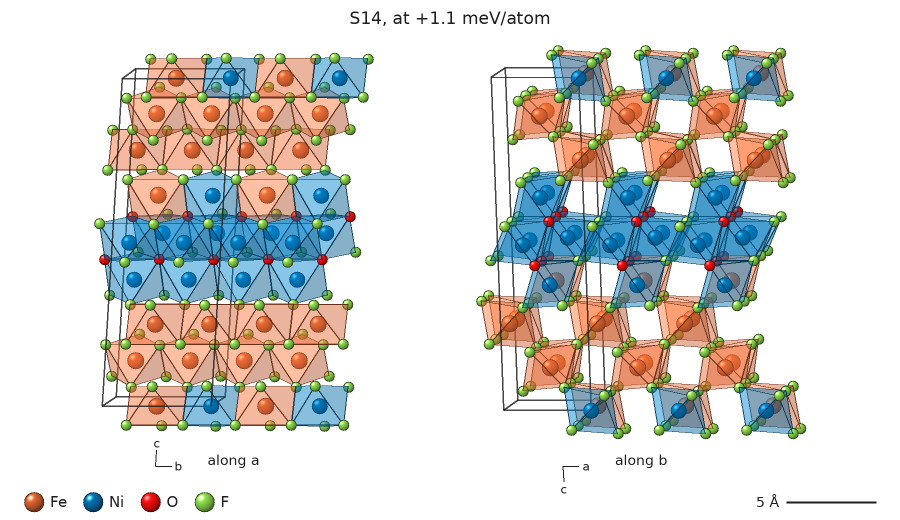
S14, at +1.1 meV/atom, seen along a (left) and along b (right), with its conventional cell outlined. Polyhedra are drawn round Fe and Ni.

S15, with 50 atoms in the cell that was calculated:
P1; a 5.826, b 5.842, c 18.725, α 94.5, β 91.1, γ 116.0
Fe 0.743 0.089 0.406
Fe 0.688 0.006 0.160
Fe 0.644 0.932 0.913
Fe 0.271 0.133 0.531
Fe 0.244 0.589 0.406
Fe 0.188 0.507 0.160
Fe 0.660 0.465 0.037
Fe 0.143 0.432 0.913
Fe 0.772 0.632 0.531
Fe 0.716 0.547 0.283
Ni 0.493 0.056 0.787
Ni 0.796 0.175 0.651
Ni 0.160 0.965 0.037
Ni 0.476 0.564 0.773
Ni 0.216 0.048 0.283
Ni 0.993 0.556 0.787
Ni 0.296 0.675 0.651
Ni 0.975 0.064 0.773
O 0.127 0.381 0.717
O 0.340 0.741 0.843
O 0.627 0.881 0.717
O 0.839 0.242 0.843
F 0.478 0.101 0.983
F 0.331 0.833 0.106
F 0.821 0.753 0.834
F 0.445 0.996 0.599
F 0.385 0.917 0.352
F 0.539 0.177 0.231
F 0.485 0.595 0.968
F 0.439 0.496 0.585
F 0.103 0.261 0.460
F 0.550 0.675 0.212
F 0.837 0.835 0.089
F 0.648 0.365 0.724
F 0.607 0.266 0.476
F 0.375 0.401 0.335
F 0.996 0.618 0.984
F 0.827 0.338 0.107
F 0.320 0.253 0.834
F 0.945 0.496 0.599
F 0.884 0.418 0.352
F 0.058 0.696 0.231
F 0.984 0.097 0.968
F 0.938 0.995 0.585
F 0.606 0.758 0.458
F 0.046 0.180 0.214
F 0.318 0.317 0.089
F 0.147 0.865 0.724
F 0.108 0.767 0.476
F 0.892 0.918 0.335
Fe has 6 O/F at 1.99–2.26 Å; Ni has 6 O/F at 1.98–2.12 Å.
Volume 11.40 Å³/atom. Energy +1.1 meV/atom.
By those neighbours, the Fe polyhedra share corners and edges with one another and form sheets; the Ni polyhedra share corners and edges with one another and form isolated groups and sheets. All the bonds between cations and anions together form a three-dimensional network.

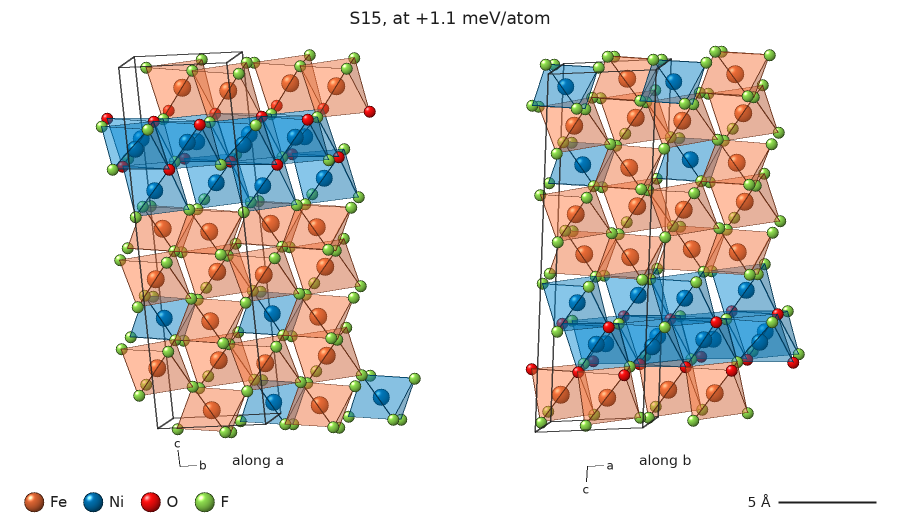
S15, at +1.1 meV/atom, seen along a (left) and along b (right), with its conventional cell outlined. Polyhedra are drawn round Fe and Ni.

S16, with 50 atoms in the cell that was calculated:
P1; a 5.827, b 5.843, c 18.720, α 94.4, β 91.3, γ 116.0
Fe 0.745 0.093 0.407
Fe 0.692 0.006 0.159
Fe 0.647 0.933 0.912
Fe 0.272 0.136 0.530
Fe 0.220 0.050 0.284
Fe 0.192 0.507 0.159
Fe 0.664 0.465 0.036
Fe 0.146 0.433 0.912
Fe 0.772 0.636 0.530
Fe 0.720 0.549 0.284
Ni 0.495 0.058 0.786
Ni 0.797 0.178 0.650
Ni 0.163 0.966 0.036
Ni 0.478 0.566 0.772
Ni 0.995 0.558 0.786
Ni 0.298 0.678 0.650
Ni 0.246 0.593 0.407
Ni 0.978 0.066 0.772
O 0.129 0.383 0.716
O 0.342 0.743 0.842
O 0.629 0.884 0.716
O 0.842 0.243 0.842
F 0.481 0.102 0.982
F 0.334 0.836 0.105
F 0.823 0.755 0.833
F 0.446 0.999 0.598
F 0.381 0.909 0.354
F 0.558 0.180 0.232
F 0.489 0.597 0.967
F 0.441 0.497 0.585
F 0.110 0.276 0.459
F 0.554 0.673 0.211
F 0.840 0.835 0.088
F 0.649 0.367 0.723
F 0.607 0.271 0.476
F 0.384 0.415 0.337
F 0.000 0.620 0.983
F 0.831 0.336 0.106
F 0.323 0.255 0.833
F 0.947 0.499 0.598
F 0.900 0.427 0.355
F 0.056 0.684 0.230
F 0.987 0.098 0.968
F 0.938 0.999 0.583
F 0.591 0.759 0.459
F 0.053 0.178 0.213
F 0.322 0.318 0.088
F 0.149 0.867 0.723
F 0.105 0.772 0.476
F 0.882 0.915 0.337
Fe has 6 O/F at 1.99–2.26 Å; Ni has 6 O/F at 1.98–2.12 Å.
Volume 11.40 Å³/atom. Energy +1.1 meV/atom.
By those neighbours, the Fe polyhedra share corners and edges with one another and form sheets; the Ni polyhedra share corners and edges with one another and form isolated groups and sheets. All the bonds between cations and anions together form a three-dimensional network.

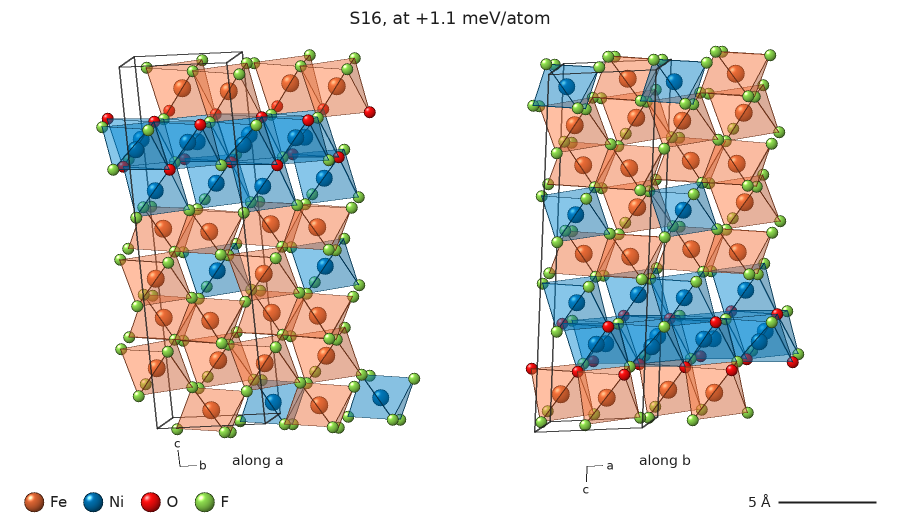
S16, at +1.1 meV/atom, seen along a (left) and along b (right), with its conventional cell outlined. Polyhedra are drawn round Fe and Ni.

S17, with 50 atoms in the cell that was calculated:
P1; a 5.837, b 5.839, c 18.681, α 94.2, β 90.9, γ 116.1
Fe 0.741 0.091 0.406
Fe 0.695 0.011 0.158
Fe 0.174 0.969 0.035
Fe 0.653 0.930 0.912
Fe 0.265 0.129 0.532
Fe 0.218 0.050 0.281
Fe 0.242 0.590 0.407
Fe 0.675 0.470 0.035
Fe 0.765 0.630 0.532
Fe 0.718 0.551 0.281
Ni 0.481 0.044 0.789
Ni 0.786 0.168 0.652
Ni 0.463 0.552 0.773
Ni 0.981 0.543 0.788
Ni 0.287 0.668 0.652
Ni 0.197 0.510 0.158
Ni 0.153 0.430 0.911
Ni 0.964 0.053 0.773
O 0.117 0.371 0.717
O 0.325 0.722 0.845
O 0.616 0.872 0.718
O 0.830 0.228 0.844
F 0.509 0.109 0.983
F 0.333 0.827 0.106
F 0.808 0.740 0.835
F 0.437 0.991 0.600
F 0.382 0.921 0.353
F 0.556 0.185 0.228
F 0.496 0.598 0.966
F 0.431 0.491 0.586
F 0.099 0.258 0.460
F 0.541 0.675 0.210
F 0.835 0.836 0.088
F 0.636 0.353 0.726
F 0.602 0.265 0.477
F 0.380 0.415 0.335
F 0.007 0.609 0.978
F 0.853 0.347 0.106
F 0.307 0.241 0.837
F 0.937 0.491 0.600
F 0.883 0.422 0.353
F 0.055 0.687 0.228
F 0.011 0.112 0.965
F 0.931 0.991 0.586
F 0.601 0.759 0.460
F 0.058 0.192 0.210
F 0.339 0.332 0.090
F 0.139 0.856 0.726
F 0.102 0.765 0.477
F 0.877 0.918 0.334
Fe has 6 O/F at 2.00–2.20 Å; Ni has 6 O/F at 1.98–2.15 Å.
Volume 11.39 Å³/atom. Energy +1.1 meV/atom.
By those neighbours, the Fe polyhedra share corners and edges with one another and form sheets; the Ni polyhedra share corners and edges with one another and form isolated groups and sheets. All the bonds between cations and anions together form a three-dimensional network.

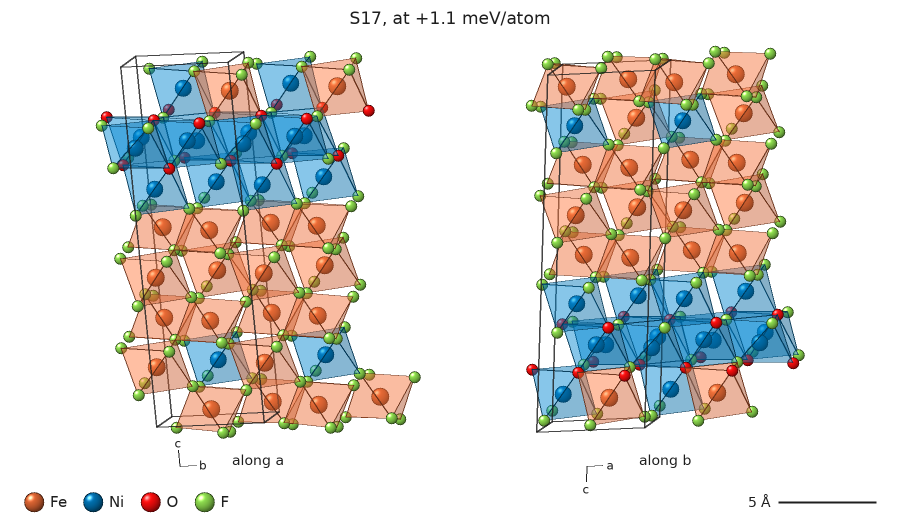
S17, at +1.1 meV/atom, seen along a (left) and along b (right), with its conventional cell outlined. Polyhedra are drawn round Fe and Ni.

S18, with 50 atoms in the cell that was calculated:
P1; a 4.950, b 6.182, c 18.683, α 94.2, β 91.8, γ 90.2
Fe 0.515 0.782 0.124
Fe 0.482 0.729 0.876
Fe 0.454 0.666 0.629
Fe 0.032 0.557 0.247
Fe 0.998 0.503 0.001
Fe 0.481 0.225 0.876
Fe 0.969 0.451 0.753
Fe 0.454 0.163 0.629
Fe 0.032 0.061 0.247
Fe 0.997 0.007 0.001
Ni 0.731 0.616 0.503
Ni 0.548 0.836 0.367
Ni 0.971 0.950 0.753
Ni 0.256 0.863 0.489
Ni 0.731 0.116 0.503
Ni 0.549 0.336 0.368
Ni 0.515 0.282 0.124
Ni 0.256 0.363 0.489
O 0.422 0.601 0.433
O 0.568 0.878 0.559
O 0.422 0.101 0.433
O 0.569 0.378 0.560
F 0.789 0.697 0.700
F 0.674 0.965 0.823
F 0.099 0.627 0.551
F 0.721 0.576 0.315
F 0.696 0.512 0.072
F 0.791 0.742 0.949
F 0.275 0.939 0.684
F 0.228 0.821 0.300
F 0.334 0.534 0.176
F 0.292 0.988 0.930
F 0.163 0.721 0.806
F 0.885 0.853 0.440
F 0.836 0.797 0.192
F 0.197 0.766 0.055
F 0.787 0.180 0.700
F 0.668 0.466 0.822
F 0.099 0.127 0.551
F 0.721 0.074 0.315
F 0.695 0.029 0.072
F 0.794 0.243 0.947
F 0.280 0.440 0.685
F 0.225 0.322 0.302
F 0.334 0.052 0.176
F 0.289 0.489 0.928
F 0.163 0.204 0.805
F 0.885 0.353 0.441
F 0.830 0.297 0.194
F 0.203 0.267 0.054
Fe has 6 O/F at 2.00–2.26 Å; Ni has 6 O/F at 1.98–2.12 Å.
Volume 11.40 Å³/atom. Energy +1.1 meV/atom.

S19, with 25 atoms in the cell that was calculated:
P1; a 3.082, b 4.954, c 18.724, α 91.9, β 94.2, γ 90.2
Fe 0.432 0.480 0.871
Fe 0.543 0.513 0.122
Fe 0.098 0.029 0.247
Fe 0.672 0.548 0.373
Fe 0.988 0.996 0.996
Ni 0.769 0.272 0.499
Ni 0.328 0.455 0.635
Ni 0.274 0.747 0.514
Ni 0.880 0.969 0.750
O 0.800 0.582 0.569
O 0.245 0.435 0.443
F 0.624 0.220 0.302
F 0.067 0.322 0.176
F 0.747 0.904 0.452
F 0.851 0.284 0.687
F 0.956 0.290 0.925
F 0.513 0.201 0.050
F 0.121 0.725 0.317
F 0.356 0.789 0.699
F 0.910 0.668 0.819
F 0.020 0.705 0.068
F 0.573 0.824 0.193
F 0.295 0.118 0.561
F 0.403 0.152 0.803
F 0.464 0.790 0.944
Fe has 6 O/F at 2.00–2.25 Å; Ni has 6 O/F at 1.98–2.12 Å.
Volume 11.40 Å³/atom. Energy +1.1 meV/atom.

S20, with 50 atoms in the cell that was calculated:
P1; a 5.825, b 5.840, c 18.695, α 90.5, β 93.9, γ 116.0
Fe 0.822 0.211 0.345
Fe 0.905 0.258 0.596
Fe 0.972 0.298 0.842
Fe 0.870 0.738 0.471
Fe 0.938 0.778 0.719
Fe 0.322 0.711 0.345
Fe 0.405 0.758 0.596
Fe 0.472 0.797 0.842
Fe 0.506 0.317 0.965
Fe 0.369 0.239 0.471
Ni 0.920 0.509 0.204
Ni 0.005 0.818 0.965
Ni 0.039 0.337 0.083
Ni 0.410 0.524 0.219
Ni 0.420 0.009 0.204
Ni 0.538 0.837 0.083
Ni 0.910 0.025 0.219
Ni 0.439 0.277 0.719
O 0.592 0.868 0.275
O 0.240 0.664 0.149
O 0.092 0.367 0.275
O 0.740 0.164 0.148
F 0.869 0.495 0.018
F 0.139 0.654 0.895
F 0.223 0.184 0.156
F 0.009 0.575 0.400
F 0.089 0.123 0.667
F 0.071 0.615 0.649
F 0.364 0.489 0.031
F 0.511 0.572 0.416
F 0.741 0.899 0.544
F 0.306 0.441 0.789
F 0.139 0.143 0.912
F 0.606 0.351 0.266
F 0.734 0.398 0.524
F 0.570 0.603 0.667
F 0.352 0.978 0.018
F 0.640 0.153 0.896
F 0.724 0.685 0.156
F 0.509 0.075 0.401
F 0.573 0.113 0.649
F 0.306 0.950 0.771
F 0.863 0.990 0.031
F 0.010 0.071 0.416
F 0.237 0.402 0.542
F 0.789 0.433 0.771
F 0.656 0.660 0.912
F 0.106 0.851 0.266
F 0.235 0.899 0.524
F 0.803 0.943 0.788
Fe has 6 O/F at 1.99–2.25 Å; Ni has 6 O/F at 1.98–2.12 Å.
Volume 11.40 Å³/atom. Energy +1.1 meV/atom.

S21, with 50 atoms in the cell that was calculated:
P1; a 4.948, b 6.183, c 18.719, α 84.7, β 88.2, γ 89.8
Fe 0.503 0.226 0.120
Fe 0.536 0.293 0.872
Fe 0.053 0.076 0.749
Fe 0.571 0.354 0.623
Fe 0.018 0.511 0.995
Fe 0.502 0.722 0.121
Fe 0.053 0.580 0.749
Fe 0.572 0.854 0.623
Fe 0.991 0.939 0.243
Fe 0.019 0.007 0.995
Ni 0.295 0.368 0.497
Ni 0.478 0.158 0.361
Ni 0.770 0.123 0.482
Ni 0.991 0.439 0.243
Ni 0.296 0.868 0.497
Ni 0.478 0.655 0.361
Ni 0.536 0.794 0.872
Ni 0.770 0.623 0.482
O 0.604 0.388 0.427
O 0.458 0.102 0.553
O 0.605 0.888 0.426
O 0.458 0.602 0.553
F 0.246 0.342 0.696
F 0.355 0.049 0.820
F 0.927 0.355 0.544
F 0.302 0.421 0.309
F 0.314 0.489 0.065
F 0.217 0.273 0.941
F 0.749 0.102 0.678
F 0.805 0.183 0.296
F 0.695 0.459 0.173
F 0.718 0.020 0.924
F 0.854 0.313 0.803
F 0.141 0.136 0.434
F 0.182 0.213 0.190
F 0.811 0.244 0.047
F 0.242 0.843 0.693
F 0.355 0.567 0.820
F 0.927 0.855 0.544
F 0.310 0.921 0.308
F 0.310 0.989 0.068
F 0.224 0.774 0.942
F 0.749 0.601 0.678
F 0.805 0.667 0.296
F 0.690 0.959 0.174
F 0.717 0.537 0.924
F 0.848 0.814 0.802
F 0.141 0.637 0.434
F 0.182 0.695 0.190
F 0.814 0.745 0.049
Fe has 6 O/F at 2.00–2.26 Å; Ni has 6 O/F at 1.98–2.12 Å.
Volume 11.40 Å³/atom. Energy +1.1 meV/atom.

S22, with 50 atoms in the cell that was calculated:
P1; a 5.838, b 5.838, c 18.680, α 94.2, β 90.9, γ 116.1
Fe 0.745 0.094 0.407
Fe 0.701 0.014 0.158
Fe 0.177 0.976 0.033
Fe 0.266 0.134 0.530
Fe 0.223 0.055 0.284
Fe 0.199 0.516 0.158
Fe 0.676 0.475 0.033
Fe 0.154 0.436 0.910
Fe 0.766 0.635 0.530
Fe 0.723 0.554 0.284
Ni 0.482 0.047 0.786
Ni 0.788 0.174 0.650
Ni 0.655 0.935 0.909
Ni 0.465 0.558 0.771
Ni 0.982 0.548 0.787
Ni 0.288 0.673 0.650
Ni 0.245 0.595 0.407
Ni 0.964 0.057 0.771
O 0.117 0.376 0.716
O 0.331 0.732 0.843
O 0.618 0.876 0.715
O 0.825 0.227 0.843
F 0.510 0.114 0.977
F 0.343 0.848 0.105
F 0.808 0.746 0.835
F 0.438 0.996 0.598
F 0.382 0.912 0.354
F 0.564 0.187 0.231
F 0.513 0.618 0.964
F 0.434 0.494 0.585
F 0.107 0.277 0.459
F 0.557 0.681 0.212
F 0.840 0.840 0.088
F 0.640 0.361 0.724
F 0.603 0.270 0.476
F 0.386 0.418 0.337
F 0.009 0.616 0.980
F 0.839 0.345 0.105
F 0.309 0.244 0.833
F 0.939 0.497 0.598
F 0.901 0.430 0.354
F 0.060 0.690 0.229
F 0.999 0.105 0.964
F 0.931 0.997 0.583
F 0.589 0.759 0.459
F 0.060 0.185 0.212
F 0.337 0.342 0.086
F 0.137 0.858 0.724
F 0.102 0.772 0.476
F 0.884 0.920 0.337
Fe has 6 O/F at 1.99–2.20 Å; Ni has 6 O/F at 1.98–2.15 Å.
Volume 11.39 Å³/atom. Energy +1.1 meV/atom.

S23, with 50 atoms in the cell that was calculated:
P1; a 5.838, b 5.840, c 18.678, α 94.2, β 90.9, γ 116.1
Fe 0.744 0.092 0.406
Fe 0.176 0.972 0.035
Fe 0.655 0.934 0.912
Fe 0.268 0.132 0.532
Fe 0.220 0.053 0.281
Fe 0.243 0.593 0.406
Fe 0.199 0.512 0.158
Fe 0.677 0.473 0.035
Fe 0.768 0.632 0.532
Fe 0.720 0.553 0.281
Ni 0.484 0.046 0.789
Ni 0.790 0.171 0.652
Ni 0.698 0.013 0.158
Ni 0.466 0.555 0.773
Ni 0.984 0.546 0.788
Ni 0.290 0.672 0.652
Ni 0.157 0.432 0.911
Ni 0.967 0.056 0.773
O 0.120 0.374 0.717
O 0.328 0.725 0.845
O 0.619 0.875 0.718
O 0.833 0.231 0.844
F 0.508 0.114 0.981
F 0.353 0.847 0.105
F 0.811 0.742 0.835
F 0.440 0.994 0.600
F 0.385 0.925 0.353
F 0.557 0.189 0.227
F 0.500 0.602 0.966
F 0.434 0.494 0.586
F 0.103 0.261 0.460
F 0.562 0.696 0.210
F 0.839 0.837 0.088
F 0.639 0.356 0.726
F 0.605 0.267 0.477
F 0.379 0.420 0.333
F 0.012 0.609 0.979
F 0.837 0.331 0.105
F 0.310 0.244 0.837
F 0.940 0.494 0.600
F 0.884 0.424 0.352
F 0.059 0.687 0.228
F 0.013 0.114 0.965
F 0.933 0.993 0.586
F 0.602 0.760 0.460
F 0.042 0.176 0.210
F 0.340 0.336 0.089
F 0.142 0.859 0.726
F 0.105 0.768 0.477
F 0.882 0.917 0.335
Fe has 6 O/F at 1.99–2.20 Å; Ni has 6 O/F at 1.98–2.15 Å.
Volume 11.39 Å³/atom. Energy +1.1 meV/atom.

S24, with 50 atoms in the cell that was calculated:
P1; a 5.825, b 5.840, c 18.725, α 94.4, β 91.2, γ 116.0
Fe 0.753 0.108 0.412
Fe 0.701 0.021 0.164
Fe 0.175 0.978 0.041
Fe 0.659 0.943 0.914
Fe 0.226 0.064 0.287
Fe 0.254 0.607 0.412
Fe 0.675 0.478 0.041
Fe 0.158 0.443 0.914
Fe 0.783 0.648 0.535
Fe 0.726 0.565 0.287
Ni 0.507 0.067 0.788
Ni 0.809 0.187 0.653
Ni 0.489 0.575 0.774
Ni 0.283 0.148 0.535
Ni 0.007 0.567 0.789
Ni 0.309 0.688 0.653
Ni 0.201 0.521 0.164
Ni 0.990 0.075 0.774
O 0.141 0.393 0.718
O 0.354 0.752 0.845
O 0.641 0.892 0.718
O 0.854 0.252 0.845
F 0.508 0.117 0.987
F 0.336 0.838 0.111
F 0.335 0.264 0.836
F 0.459 0.008 0.600
F 0.394 0.935 0.357
F 0.564 0.199 0.233
F 0.499 0.606 0.970
F 0.446 0.497 0.588
F 0.112 0.278 0.465
F 0.547 0.687 0.216
F 0.838 0.844 0.094
F 0.661 0.376 0.726
F 0.604 0.279 0.482
F 0.389 0.430 0.340
F 0.004 0.619 0.985
F 0.855 0.356 0.111
F 0.835 0.764 0.836
F 0.958 0.509 0.601
F 0.892 0.440 0.359
F 0.061 0.699 0.233
F 0.000 0.107 0.970
F 0.963 0.013 0.588
F 0.615 0.777 0.465
F 0.065 0.204 0.216
F 0.339 0.343 0.094
F 0.162 0.876 0.726
F 0.122 0.797 0.482
F 0.887 0.934 0.339
Fe has 6 O/F at 1.99–2.26 Å; Ni has 6 O/F at 1.98–2.12 Å.
Volume 11.40 Å³/atom. Energy +1.1 meV/atom.

S973, with 25 atoms in the cell that was calculated:
P1; a 3.071, b 4.967, c 18.991, α 85.9, β 89.3, γ 89.8
Fe 0.645 0.160 0.345
Fe 0.622 0.681 0.847
Fe 0.113 0.146 0.970
Fe 0.152 0.623 0.467
Fe 0.130 0.215 0.723
Ni 0.596 0.271 0.207
Ni 0.640 0.744 0.605
Ni 0.605 0.616 0.088
Ni 0.097 0.762 0.222
O 0.098 0.095 0.272
O 0.101 0.473 0.155
F 0.609 0.316 0.025
F 0.119 0.471 0.901
F 0.600 0.926 0.158
F 0.655 0.814 0.412
F 0.137 0.554 0.657
F 0.626 0.394 0.777
F 0.109 0.806 0.035
F 0.168 0.312 0.403
F 0.143 0.895 0.547
F 0.125 0.891 0.793
F 0.618 0.968 0.916
F 0.596 0.576 0.276
F 0.648 0.475 0.531
F 0.635 0.040 0.670
Fe has 5 or 6 O/F at 2.00–2.23 Å; Ni has 6 O/F at 1.96–2.13 Å.
Volume 11.55 Å³/atom. Energy +19.3 meV/atom.
By those neighbours, the Fe polyhedra share corners and edges with one another and form sheets; the Ni polyhedra share corners and edges with one another and form chains and sheets. All the bonds between cations and anions together form a three-dimensional network.

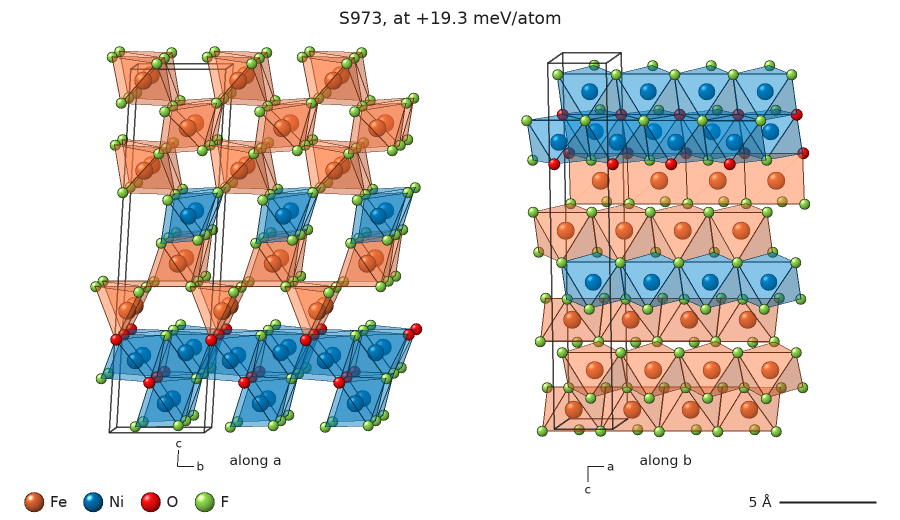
S973, at +19.3 meV/atom, seen along a (left) and along b (right), with its conventional cell outlined. Polyhedra are drawn round Fe and Ni.

S1306, with 50 atoms in the cell that was calculated:
P1; a 4.879, b 10.460, c 11.526, α 101.2, β 90.7, γ 90.1
Fe 0.002 0.757 0.712
Fe 0.996 0.497 0.503
Fe 0.500 0.496 0.751
Fe 0.032 0.088 0.990
Fe 0.999 0.756 0.205
Fe 0.000 0.498 0.998
Fe 0.495 0.496 0.247
Fe 0.498 0.740 0.457
Fe 0.008 0.006 0.504
Fe 0.979 0.242 0.297
Ni 0.507 0.000 0.630
Ni 0.503 0.003 0.871
Ni 0.490 0.742 0.954
Ni 0.011 0.240 0.794
Ni 0.500 0.256 0.550
Ni 0.493 0.995 0.132
Ni 0.500 0.998 0.376
Ni 0.502 0.254 0.036
O 0.682 0.093 0.519
O 0.271 0.165 0.898
O 0.667 0.082 0.023
O 0.317 0.905 0.487
F 0.703 0.579 0.912
F 0.267 0.911 0.985
F 0.777 0.582 0.661
F 0.278 0.914 0.736
F 0.730 0.834 0.852
F 0.205 0.417 0.836
F 0.287 0.417 0.592
F 0.229 0.158 0.646
F 0.722 0.325 0.700
F 0.771 0.843 0.601
F 0.213 0.664 0.559
F 0.758 0.079 0.767
F 0.274 0.671 0.807
F 0.796 0.322 0.944
F 0.711 0.579 0.408
F 0.776 0.846 0.354
F 0.787 0.576 0.159
F 0.262 0.917 0.237
F 0.723 0.080 0.267
F 0.209 0.415 0.340
F 0.293 0.419 0.086
F 0.229 0.156 0.154
F 0.712 0.323 0.195
F 0.711 0.827 0.099
F 0.212 0.672 0.050
F 0.233 0.160 0.408
F 0.277 0.667 0.296
F 0.765 0.332 0.448
Fe has 2 to 6 O/F at 1.83–2.18 Å (uncounted ones from 2.11); Ni has 5 or 6 O/F at 1.89–2.12 Å (uncounted ones from 2.17).
Volume 11.54 Å³/atom. Energy +25.1 meV/atom.
By those neighbours, the Fe polyhedra share corners and edges with one another and form isolated groups and sheets; the Ni polyhedra share corners and edges with one another and form sheets. All the bonds between cations and anions together form a three-dimensional network.

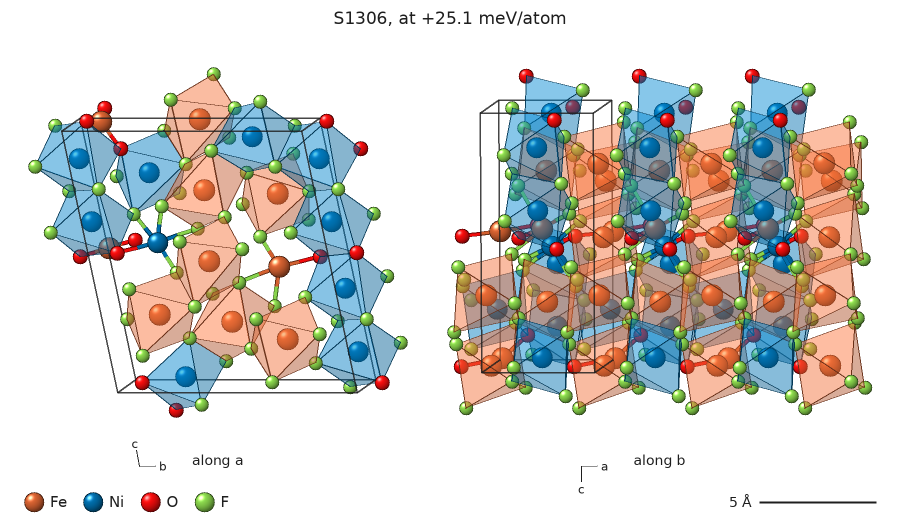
S1306, at +25.1 meV/atom, seen along a (left) and along b (right), with its conventional cell outlined. Polyhedra are drawn round Fe and Ni where four to nine neighbours enclose it.

S1371, with 25 atoms in the cell that was calculated:
P2; a 4.928, b 5.786, c 10.127, α 90.0, β 90.2, γ 90.0
Fe 1b 0.000 0.995 0.500
Fe 2e 0.475 0.831 0.759
Fe 2e 0.984 0.342 0.740
Ni 1a 0.000 0.084 0.000
Ni 1a 0.000 0.583 0.000
Ni 1c 0.500 0.329 0.000
Ni 1d 0.500 0.526 0.500
O 2e 0.177 0.334 0.902
F 2e 0.786 0.052 0.340
F 2e 0.194 0.833 0.905
F 2e 0.753 0.290 0.584
F 2e 0.718 0.780 0.594
F 2e 0.266 0.567 0.656
F 2e 0.312 0.094 0.139
F 2e 0.304 0.574 0.143
Fe has 3 or 6 O/F at 1.90–2.26 Å (uncounted ones from 2.18); Ni has 2 or 6 O/F at 1.87–2.08 Å (uncounted ones from 2.16).
Volume 11.55 Å³/atom. Energy +26.5 meV/atom.
By those neighbours, the Fe polyhedra share corners with one another and form sheets; the Ni polyhedra share corners and edges with one another and form isolated groups and sheets. All the bonds between cations and anions together form a three-dimensional network.

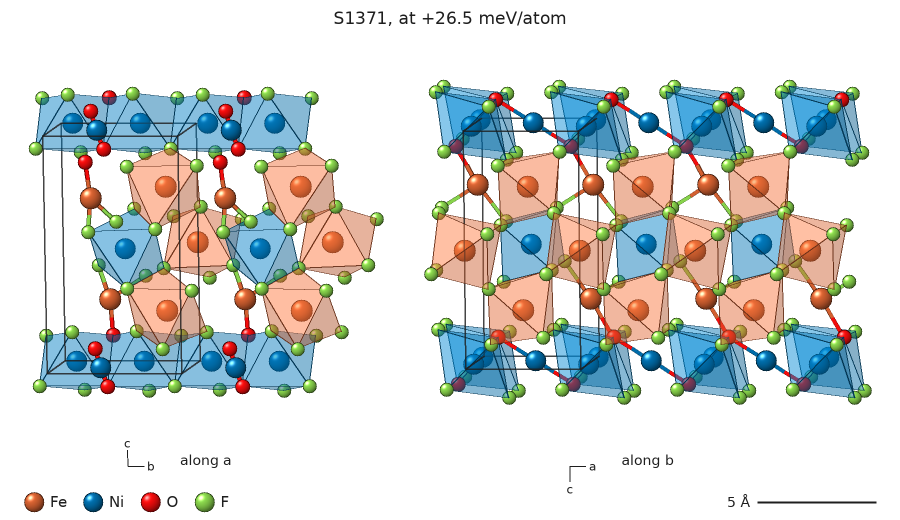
S1371, at +26.5 meV/atom, seen along a (left) and along b (right), with its conventional cell outlined. Polyhedra are drawn round Fe and Ni where four to nine neighbours enclose it.

The lowest state's formation energy from the elements is -2.171 eV per atom. It lies at +50.5 meV/atom against the lowest mixture of the competing phases that were tried. At 0 K in this potential, Fe5Ni4O2F14 is unstable against decomposition into FeF2, NiF2, Fe2NiO4 and Ni. In this potential, at 100, 200, 300, 450, 600 and 750 K Fe5Ni4O2F14 is unstable, and would split into Fe2NiO4, FeF2, Ni and NiF2; at 900 K it is unstable, and would split into Fe3O4, FeF2, Ni and NiF2.
